# Inelastic neutron scattering: Np4P3Cl7, polymorph S9

The nominal charges in Np4P3Cl7 are Np +4, P -3 and Cl -1.

The potential here is PET-OMat (pet-omat-s v1.0.0), an open one that learned PBE and covers these elements. It has no spin–orbit coupling, and no bar covers that. Np is given a mass of 237.05, and the heat and damage of radioactive decay are left out.

A neutron that creates a phonon loses that phonon's energy, so the scattering at each momentum transfer Q maps the spectrum. For one mode of angular frequency ω and eigenvector e, the strength is |Σ b·exp(−Q·U·Q/2)·(Q·e)/√m|²·(n + 1)·ħ/(2ω). Σ runs over the primitive cell's N atoms, b is the natural element's coherent scattering length in pymatgen's table, U the atom's mean square displacement, m its mass and n the mode's occupation. The dynamical matrix is taken at Q with the atoms' positions in its phases, so e already holds the phase factor through which the atoms interfere. S(Q, E) is the sum of the strengths in an energy bin, averaged over the directions of Q, and divided by N and by the bin's width. Modes under 0.1 THz are left out.

## Polymorph S9

The phonons are PET-OMat's, from a supercell of 224 atoms. In each of 40 shells of Q, 0.25 1/Å thick, 100 vectors were drawn at random. The table gives S(Q, E) in thousandths of fm² per meV and atom, averaged over ranges of Q in 1/Å. Empty rows are skipped. Below the optical modes the scattering comes from few of the vectors, and is the least sure. Warming fills the low modes, but its thermal factor also weakens every one-phonon line, so the warm spectrum can lie under the cold one at high energies.

| Energy (meV) | 20 K, Q 0 to 2 | 20 K, Q 2 to 4 | 20 K, Q 4 to 6 | 20 K, Q 6 to 8 | 20 K, Q 8 to 10 | 300 K, Q 2 to 10 |
| --- | --- | --- | --- | --- | --- | --- |
| 0.0 to 1.4 | 12.7 | 207.5 | 396.1 | 693.4 | 1365.9 | 2712.2 |
| 1.4 to 2.9 | 6.3 | 125.1 | 235.9 | 514.4 | 741.2 | 1321.5 |
| 2.9 to 4.3 | 5.2 | 81.4 | 201.3 | 361.9 | 615.0 | 749.3 |
| 4.3 to 5.7 | 5.8 | 83.6 | 210.3 | 385.6 | 585.4 | 609.1 |
| 5.7 to 7.2 | 5.4 | 87.7 | 215.3 | 396.0 | 575.7 | 524.5 |
| 7.2 to 8.6 | 6.1 | 67.2 | 177.4 | 309.5 | 456.1 | 342.4 |
| 8.6 to 10.0 | 13.2 | 120.3 | 311.7 | 519.4 | 775.1 | 469.4 |
| 10.0 to 11.5 | 14.4 | 119.0 | 313.6 | 520.7 | 752.7 | 405.2 |
| 11.5 to 12.9 | 9.5 | 85.4 | 207.5 | 371.1 | 521.1 | 256.2 |
| 12.9 to 14.3 | 3.3 | 22.7 | 55.3 | 103.5 | 142.9 | 61.1 |
| 14.3 to 15.8 | 3.4 | 30.6 | 86.6 | 137.6 | 198.2 | 88.4 |
| 15.8 to 17.2 | 6.5 | 45.5 | 104.5 | 187.4 | 269.9 | 124.1 |
| 17.2 to 18.6 | 8.0 | 58.5 | 141.4 | 250.1 | 356.6 | 163.0 |
| 18.6 to 20.1 | 12.4 | 81.3 | 209.0 | 376.2 | 521.6 | 212.2 |
| 20.1 to 21.5 | 16.9 | 106.7 | 280.9 | 467.8 | 682.8 | 261.5 |
| 21.5 to 22.9 | 14.9 | 92.1 | 230.3 | 409.4 | 599.3 | 214.1 |
| 22.9 to 24.4 | 7.9 | 42.4 | 116.3 | 208.0 | 283.2 | 100.5 |
| 24.4 to 25.8 | 8.1 | 50.5 | 129.9 | 235.6 | 328.7 | 115.8 |
| 25.8 to 27.2 | 7.0 | 45.9 | 116.1 | 218.7 | 315.3 | 102.0 |
| 27.2 to 28.7 | 11.9 | 66.9 | 164.8 | 291.5 | 439.9 | 139.5 |
| 28.7 to 30.1 | 6.2 | 32.1 | 77.9 | 149.8 | 219.4 | 68.1 |
| 30.1 to 31.5 | 2.0 | 10.0 | 23.0 | 45.3 | 68.6 | 21.7 |
| 31.5 to 33.0 | 0.6 | 3.2 | 9.8 | 16.5 | 27.1 | 9.8 |
| 33.0 to 34.4 | 0.1 | 0.6 | 2.0 | 2.5 | 3.7 | 1.6 |
| 48.7 to 50.1 | 1.2 | 4.8 | 15.2 | 25.3 | 35.1 | 11.5 |
| 54.4 to 55.9 | 1.1 | 3.8 | 13.5 | 21.0 | 31.3 | 9.2 |

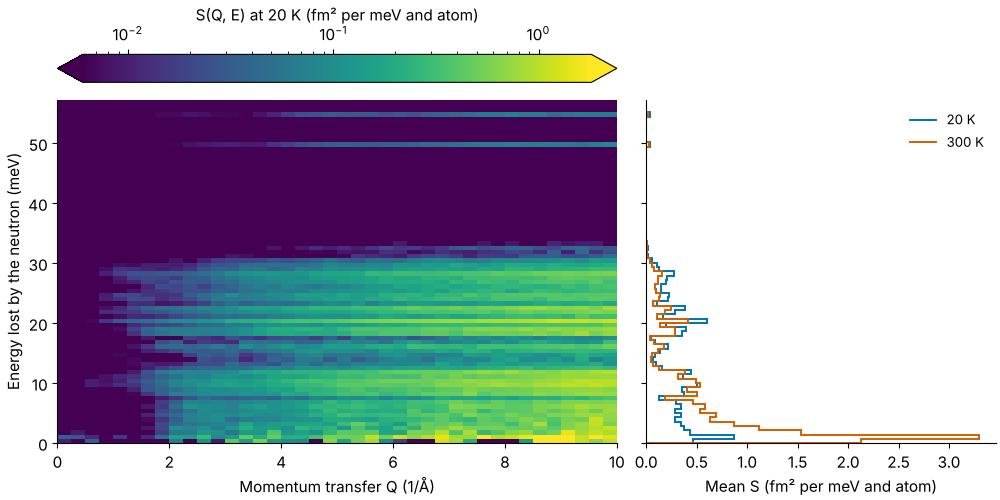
The coherent one-phonon scattering by a powder of S9 at 20 K (left, on a logarithmic scale), and its mean over Q from 2 to 10 1/Å at two temperatures (right). The speckle comes from sampling 100 vectors in each shell of Q.

These are the peaks of the mean spectrum at 20 K. A peak is a bin, 0.72 meV wide, that stands over three combined standard errors above the dip between it and any higher one. The search starts after the first bin that lies wholly above 0.1 THz, and at most the ten highest are listed. The spectrum is highest at 1.1 meV, with S = 0.8683 ±0.1088, but that bin doesn't pass this test, so the table omits it.

| Energy (meV) | THz | S (fm² per meV and atom) | Standard error of S over ten batches of directions |
| --- | --- | --- | --- |
| 6.1 | 1.47 | 0.3446 | ±0.0122 |
| 9.7 | 2.34 | 0.5040 | ±0.0071 |
| 11.8 | 2.86 | 0.4389 | ±0.0092 |
| 16.1 | 3.90 | 0.2139 | ±0.0090 |
| 19.0 | 4.59 | 0.3949 | ±0.0065 |
| 20.4 | 4.94 | 0.6048 | ±0.0067 |
| 22.6 | 5.46 | 0.3811 | ±0.0055 |
| 24.7 | 5.98 | 0.2220 | ±0.0079 |
| 28.3 | 6.84 | 0.2744 | ±0.0049 |
| 49.8 | 12.04 | 0.0402 | ±0.0010 |

## Limits

As a test, six supercells were drawn from the harmonic phonons' own distribution of displacements, with zero-point motion. This is the rms force that the harmonic constants miss in them, as a share of the whole, at the first of 100, 300 and 600 K where it passes 40%. A large share need not shift an element's mean frequency much.

| T (K) | All atoms of S9 | P | Cl | Np |
| --- | --- | --- | --- | --- |
| 600 | 44% | 31% | 48% | 47% |

The bars cover the sampling alone. Incoherent scattering, absorption, scattering by several phonons and the modes' widths are left out, as is which Q and E an instrument can reach. For these phonons DFT's structure of S9 was relaxed afresh in PET-OMat, which changed it by 6.3% in volume and up to 0.43 Å in an atom's place. The phonons are those of the result, which can differ from the search's structure too. In S9 44% of the rms force at 600 K isn't harmonic, so its values at that temperature and above are rough. No separate long-range electric term is added to the phonons, so the splitting of longitudinal from transverse optical modes is missing at Γ and rough near it. The potential has no spins, and magnetic scattering is left out.
